# Inelastic neutron scattering: Ca9Ge4Kr5O27, polymorph S36

The nominal charges in Ca9Ge4Kr5O27 are Ca +2, Ge +4, Kr +4 and O -2.

The phonons here are calculated in the learned interatomic potential that was used for the structure search.

A neutron that creates a phonon loses that phonon's energy, so the scattering at each momentum transfer Q maps the spectrum. For one mode of angular frequency ω and eigenvector e, the strength is |Σ b·exp(−Q·U·Q/2)·(Q·e)/√m|²·(n + 1)·ħ/(2ω). Σ runs over the primitive cell's N atoms, b is the natural element's coherent scattering length in pymatgen's table, U the atom's mean square displacement, m its mass and n the mode's occupation. The dynamical matrix is taken at Q with the atoms' positions in its phases, so e already holds the phase factor through which the atoms interfere. S(Q, E) is the sum of the strengths in an energy bin, averaged over the directions of Q, and divided by N and by the bin's width. Modes under 0.1 THz are left out.

## Polymorph S36

The phonons are the learned potential's, from a supercell of 2115 atoms. In each of 40 shells of Q, 0.25 1/Å thick, 100 vectors were drawn at random. The table gives S(Q, E) in thousandths of fm² per meV and atom, averaged over ranges of Q in 1/Å. Empty rows are skipped. Below the optical modes the scattering comes from few of the vectors, and is the least sure. Warming fills the low modes, but its thermal factor also weakens every one-phonon line, so the warm spectrum can lie under the cold one at high energies.

| Energy (meV) | 20 K, Q 0 to 2 | 20 K, Q 2 to 4 | 20 K, Q 4 to 6 | 20 K, Q 6 to 8 | 20 K, Q 8 to 10 | 300 K, Q 2 to 10 |
| --- | --- | --- | --- | --- | --- | --- |
| 0.0 to 2.6 | 32.3 | 215.7 | 453.4 | 541.7 | 618.9 | 711.1 |
| 2.6 to 5.2 | 27.6 | 150.9 | 347.9 | 460.1 | 477.4 | 253.9 |
| 5.2 to 7.8 | 20.7 | 105.3 | 248.7 | 332.9 | 348.0 | 144.6 |
| 7.8 to 10.4 | 9.3 | 56.6 | 138.1 | 196.8 | 218.8 | 114.3 |
| 10.4 to 13.0 | 5.2 | 30.9 | 92.7 | 136.2 | 184.5 | 104.3 |
| 13.0 to 15.5 | 3.4 | 24.7 | 69.9 | 108.0 | 147.6 | 76.5 |
| 15.5 to 18.1 | 2.8 | 21.8 | 56.6 | 94.8 | 133.0 | 63.5 |
| 18.1 to 20.7 | 2.1 | 18.0 | 44.8 | 75.4 | 109.2 | 50.9 |
| 20.7 to 23.3 | 2.1 | 19.8 | 49.5 | 88.9 | 122.8 | 52.9 |
| 23.3 to 25.9 | 1.9 | 15.8 | 39.3 | 69.1 | 95.4 | 39.3 |
| 25.9 to 28.5 | 1.7 | 12.3 | 31.5 | 54.0 | 80.7 | 31.0 |
| 28.5 to 31.1 | 1.2 | 8.7 | 23.8 | 41.4 | 58.2 | 21.8 |
| 31.1 to 33.7 | 1.3 | 9.0 | 24.4 | 42.4 | 61.7 | 21.7 |
| 33.7 to 36.3 | 1.1 | 7.3 | 19.8 | 34.3 | 51.3 | 18.6 |
| 36.3 to 38.9 | 1.2 | 7.8 | 19.6 | 35.5 | 50.9 | 18.4 |
| 38.9 to 41.5 | 1.1 | 6.7 | 17.7 | 31.4 | 43.9 | 16.0 |
| 41.5 to 44.0 | 1.0 | 6.0 | 15.6 | 25.9 | 38.4 | 13.5 |
| 44.0 to 46.6 | 0.7 | 4.8 | 12.3 | 20.8 | 31.0 | 9.8 |
| 46.6 to 49.2 | 1.0 | 5.9 | 15.5 | 28.8 | 39.4 | 12.8 |
| 49.2 to 51.8 | 0.9 | 6.3 | 16.1 | 29.5 | 37.6 | 12.9 |
| 51.8 to 54.4 | 0.8 | 4.9 | 13.1 | 21.7 | 31.4 | 9.9 |
| 54.4 to 57.0 | 0.8 | 4.3 | 11.1 | 20.2 | 26.6 | 8.9 |
| 57.0 to 59.6 | 0.8 | 3.9 | 10.1 | 17.2 | 23.7 | 7.7 |
| 59.6 to 62.2 | 0.4 | 1.9 | 4.7 | 7.7 | 12.4 | 3.4 |
| 62.2 to 64.8 | 0.3 | 1.3 | 3.7 | 5.9 | 8.5 | 2.3 |
| 80.3 to 82.9 | 0.2 | 0.9 | 3.8 | 5.3 | 7.2 | 1.5 |
| 82.9 to 85.5 | 0.2 | 1.3 | 3.1 | 5.7 | 8.2 | 2.4 |
| 85.5 to 88.1 | 0.3 | 2.4 | 6.0 | 10.6 | 15.9 | 5.0 |
| 88.1 to 90.7 | 0.2 | 1.9 | 4.4 | 8.2 | 12.1 | 3.8 |
| 90.7 to 93.3 | 0.5 | 2.8 | 6.5 | 12.2 | 18.2 | 5.7 |
| 93.3 to 95.9 | 0.7 | 3.1 | 7.5 | 14.0 | 20.3 | 6.2 |
| 95.9 to 98.5 | 0.5 | 2.8 | 6.4 | 11.8 | 17.7 | 4.9 |
| 98.5 to 101.0 | 0.4 | 2.1 | 4.6 | 8.3 | 12.0 | 3.3 |
| 101.0 to 103.6 | 0.3 | 1.6 | 3.6 | 6.6 | 10.1 | 2.9 |
| 103.6 to 106.2 | 0.2 | 1.2 | 2.3 | 3.8 | 5.4 | 1.2 |
| 106.2 to 108.8 | 0.0 | 0.7 | 0.8 | 1.7 | 2.5 | 0.5 |
| 108.8 to 111.4 | 0.1 | 0.7 | 0.8 | 1.8 | 2.4 | 0.5 |
| 129.6 to 132.1 | 0.1 | 1.2 | 1.9 | 3.5 | 5.0 | 0.8 |
| 139.9 to 142.5 | 0.1 | 1.1 | 1.4 | 3.4 | 4.1 | 0.7 |
| 194.3 to 196.9 | 0.1 | 0.7 | 0.7 | 0.6 | 0.6 | 0.0 |
| 196.9 to 199.5 | 0.1 | 1.7 | 2.0 | 2.2 | 3.6 | 0.2 |

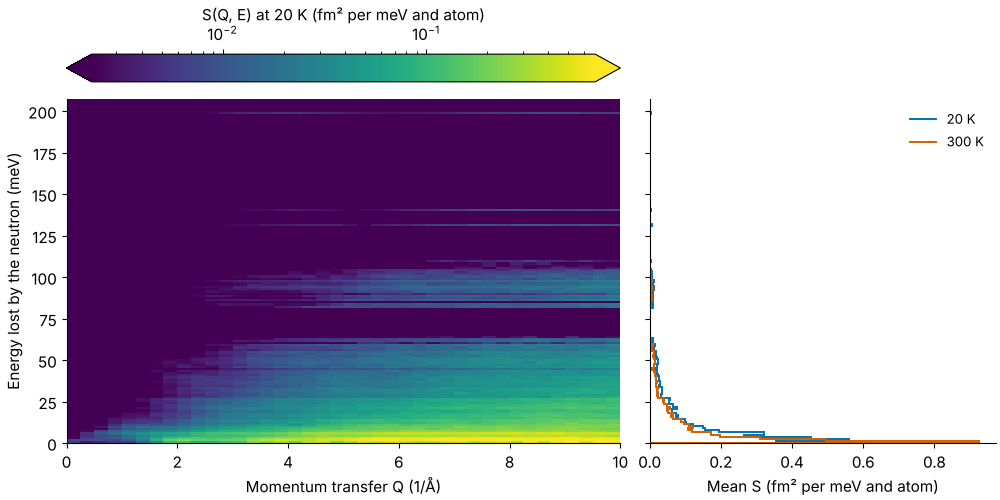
The coherent one-phonon scattering by a powder of S36 at 20 K (left, on a logarithmic scale), and its mean over Q from 2 to 10 1/Å at two temperatures (right). The speckle comes from sampling 100 vectors in each shell of Q.

These are the peaks of the mean spectrum at 20 K. A peak is a bin, 1.30 meV wide, that stands over three combined standard errors above the dip between it and any higher one. The search starts after the first bin that lies wholly above 0.1 THz, and at most the ten highest are listed. The spectrum is highest at 1.9 meV, with S = 0.5592 ±0.0057, but that bin doesn't pass this test, so the table omits it.

| Energy (meV) | THz | S (fm² per meV and atom) | Standard error of S over ten batches of directions |
| --- | --- | --- | --- |
| 5.8 | 1.41 | 0.3216 | ±0.0028 |
| 21.4 | 5.17 | 0.0760 | ±0.0010 |
| 31.7 | 7.67 | 0.0351 | ±0.0008 |
| 36.9 | 8.93 | 0.0301 | ±0.0003 |
| 48.6 | 11.75 | 0.0239 | ±0.0003 |
| 58.9 | 14.25 | 0.0147 | ±0.0003 |
| 61.5 | 14.88 | 0.0096 | ±0.0003 |
| 86.2 | 20.83 | 0.0103 | ±0.0002 |
| 93.9 | 22.71 | 0.0134 | ±0.0003 |
| 97.8 | 23.65 | 0.0116 | ±0.0002 |

## Limits

As a test, six supercells were drawn from the harmonic phonons' own distribution of displacements, with zero-point motion. This is the rms force that the harmonic constants miss in them, as a share of the whole, at the first of 100, 300 and 600 K where it passes 40%. The test's supercell is smaller than the phonons', and has harmonic constants of its own. A large share need not shift an element's mean frequency much.

| T (K) | All atoms of S36 | O | Ca | Ge | Kr |
| --- | --- | --- | --- | --- | --- |
| 100 | 83% | 88% | 23% | 19% | 65% |

The bars cover the sampling alone. Incoherent scattering, absorption, scattering by several phonons and the modes' widths are left out, as is which Q and E an instrument can reach. For these phonons DFT's structure of S36 was relaxed afresh in the learned potential, which changed it by 5.8% in volume and up to 1.55 Å in an atom's place. The phonons are those of the result, which can differ from the search's structure too. With the force constants interpolated between the supercell's own wave vectors, S36 has imaginary modes down to 0.22i THz, which are left out of any sum that meets them. At q = (1/2, 1/2, 0) in the conventional cell's reciprocal axes, interpolation gives 0.21i THz, and a supercell that holds that wave vector gives 0.07i THz. That is too slight to show an instability. In S36 83% of the rms force at 100 K isn't harmonic, so its values at that temperature and above are rough. No separate long-range electric term is added to the phonons, so the splitting of longitudinal from transverse optical modes is missing at Γ and rough near it. The potential has no spins, and magnetic scattering is left out.


Relaxed in the learned potential, S36 has the same structure as S5, with no atom over 0.01 Å from its counterpart. So these values
  are that one structure's, and can't tell those polymorphs apart.